# The search for the structures of Sc3Si2As3F32

The nominal charges in Sc3Si2As3F32 are Sc +3, Si +4, As +5 and F -1. A search relaxed 32508 starts, in cells of up to 40 atoms, and found 3580 distinct states, numbered from the lowest. These energies come from a learned interatomic potential, not from DFT, and are for static structures at zero pressure. They are in meV per atom above the lowest state. A structure is given by its space group, its conventional cell in Å and degrees, and one atom of each site, with its Wyckoff position and fractional coordinates. Wave vectors and meshes refer to the primitive cell that was calculated, which isn't always the one printed. An atom's neighbours are those within 1.2 times the distance of its nearest, with each distance scaled by the two atoms' covalent radii, and any within the sum of those radii.

## The course of the search

Of the states, 80 lie within 5 meV/atom of the lowest, 241 within 10, 872 within 25, 1933 within 50 and 2332 within 100. After the first search, 3 more lineages each began from starts of their own, and then all were merged. Before the merger the first search ended at +1.9 meV/atom, and the others at +0.1, +9.0 and +3.3. No start reached the lowest state directly: it came from changing or reordering another, so a lower state may well exist. Within 50 meV/atom of it, starts reached 1933 states, 1367 of them only once and 152 twice. By the Chao1 estimate about 6102 more in that range were missed.

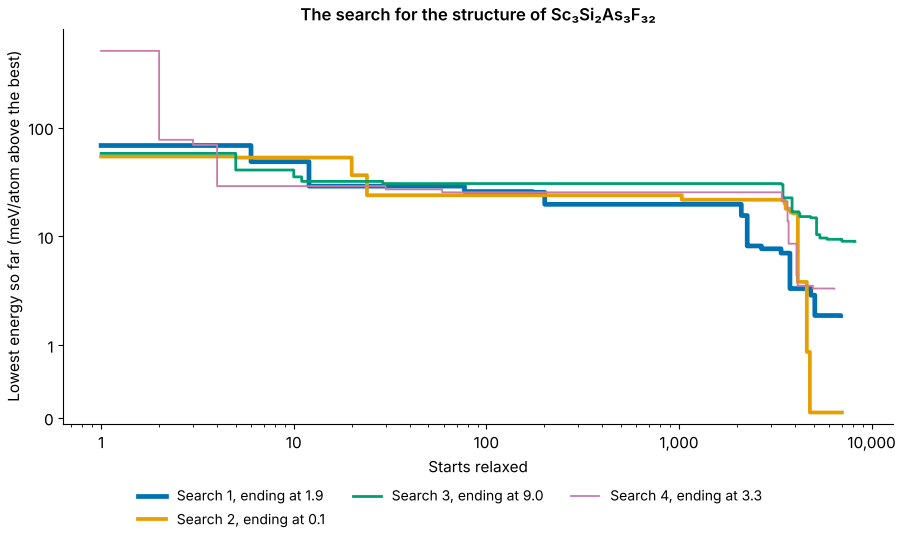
The lowest energy against the number of starts in 4 independent searches, which ended at 1.9, 0.1, 9.0 and 3.3 meV/atom above the lowest state. They were then merged, and 3,960 more starts, not shown, lowered it by 0.1 meV/atom. The energy axis is linear up to 1 meV/atom and logarithmic above.

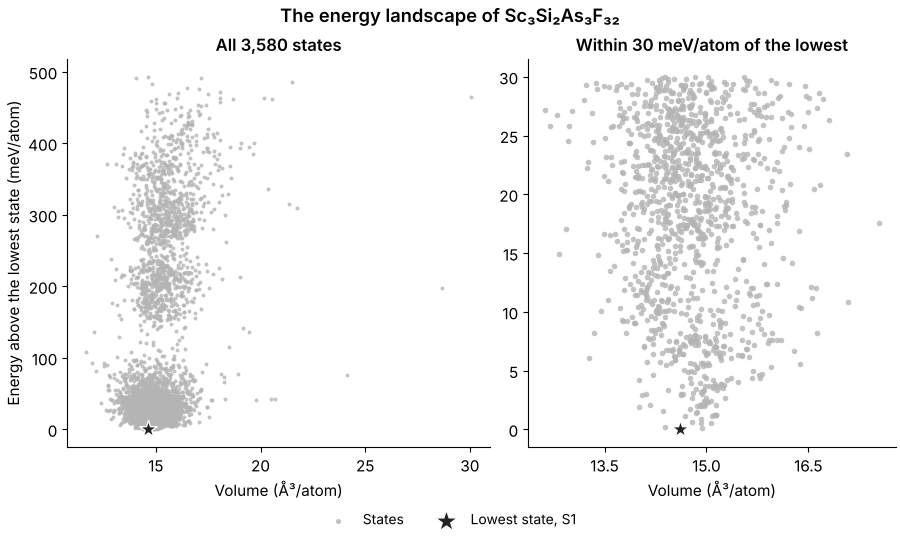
The energy and volume of the 3,580 states that the search relaxed fully, of which 1,151 lie within 30 meV/atom of the lowest. The lowest, S1, has space group P1 and 14.61 Å³/atom. Only the lower starts were followed to the end, so high states are under-counted.

## The low-lying structures

S1, with 40 atoms in the cell that was calculated:
P1; a 7.222, b 7.756, c 11.508, α 77.2, β 72.7, γ 73.9
Sc 0.858 0.906 0.509
Sc 0.273 0.601 0.452
Sc 0.324 0.078 0.475
Si 0.023 0.047 0.159
Si 0.964 0.600 0.909
As 0.692 0.464 0.537
As 0.427 0.943 0.794
As 0.398 0.378 0.164
F 0.457 0.722 0.787
F 0.237 0.927 0.144
F 0.748 0.414 0.673
F 0.609 0.523 0.400
F 0.328 0.984 0.656
F 0.281 0.333 0.505
F 0.362 0.832 0.429
F 0.329 0.202 0.298
F 0.434 0.527 0.604
F 0.854 0.634 0.043
F 0.930 0.428 0.451
F 0.697 0.692 0.527
F 0.050 0.772 0.376
F 0.876 0.935 0.159
F 0.018 0.214 0.057
F 0.958 0.115 0.288
F 0.183 0.498 0.901
F 0.963 0.785 0.822
F 0.676 0.247 0.541
F 0.043 0.688 0.589
F 0.621 0.021 0.438
F 0.039 0.052 0.518
F 0.346 0.524 0.280
F 0.152 0.442 0.173
F 0.628 0.307 0.191
F 0.441 0.224 0.072
F 0.456 0.550 0.054
F 0.857 0.488 0.865
F 0.194 0.961 0.884
F 0.670 0.926 0.681
F 0.542 0.903 0.907
F 0.409 0.168 0.768
Sc has 6 or 7 F at 1.99–2.26 Å; Si has 4 F at 1.55–1.58 Å; As has 6 F at 1.67–1.86 Å.
Volume 14.61 Å³/atom. Energy 0.0 meV/atom.
By those neighbours, the Sc polyhedra share corners and edges with one another and form sheets; no two Si share an anion; no two As share an anion. All the bonds between cations and anions together form isolated groups and sheets.

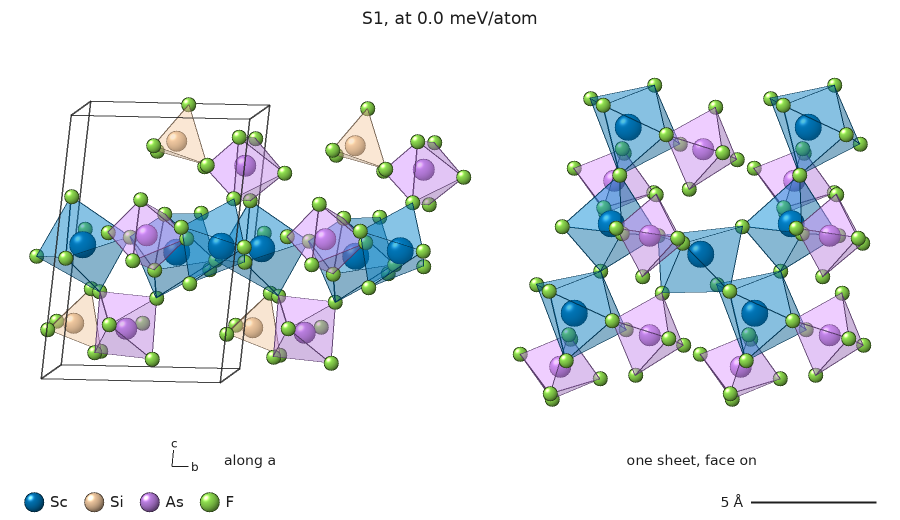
S1, at 0.0 meV/atom, seen along a (left) and as one sheet, face on (right), with its conventional cell outlined. Polyhedra are drawn round Sc, Si and As.

S2, with 40 atoms in the cell that was calculated:
P1; a 7.082, b 7.764, c 11.661, α 76.4, β 77.9, γ 76.2
Sc 0.989 0.167 0.463
Sc 0.353 0.836 0.528
Sc 0.907 0.678 0.483
Si 0.986 0.093 0.886
Si 0.495 0.927 0.160
As 0.513 0.249 0.556
As 0.038 0.538 0.184
As 0.599 0.654 0.801
F 0.283 0.488 0.180
F 0.184 0.064 0.932
F 0.680 0.270 0.420
F 0.373 0.214 0.690
F 0.027 0.643 0.313
F 0.628 0.746 0.450
F 0.172 0.679 0.523
F 0.782 0.668 0.659
F 0.519 0.462 0.564
F 0.259 0.028 0.393
F 0.518 0.027 0.542
F 0.323 0.320 0.477
F 0.119 0.009 0.600
F 0.980 0.249 0.774
F 0.811 0.146 0.984
F 0.970 0.918 0.850
F 0.594 0.854 0.045
F 0.336 0.099 0.131
F 0.731 0.160 0.616
F 0.396 0.780 0.252
F 0.938 0.409 0.511
F 0.904 0.946 0.444
F 0.417 0.729 0.696
F 0.597 0.876 0.784
F 0.600 0.444 0.784
F 0.786 0.586 0.878
F 0.412 0.653 0.915
F 0.651 0.972 0.220
F 0.038 0.744 0.097
F 0.034 0.327 0.295
F 0.041 0.428 0.076
F 0.789 0.576 0.221
Sc has 6 or 7 F at 1.98–2.27 Å; Si has 4 F at 1.55–1.56 Å; As has 6 F at 1.67–1.87 Å.
Volume 14.93 Å³/atom. Energy +0.1 meV/atom.
By those neighbours, the Sc polyhedra share corners and edges with one another and form sheets; no two Si share an anion; no two As share an anion. All the bonds between cations and anions together form isolated groups and sheets.

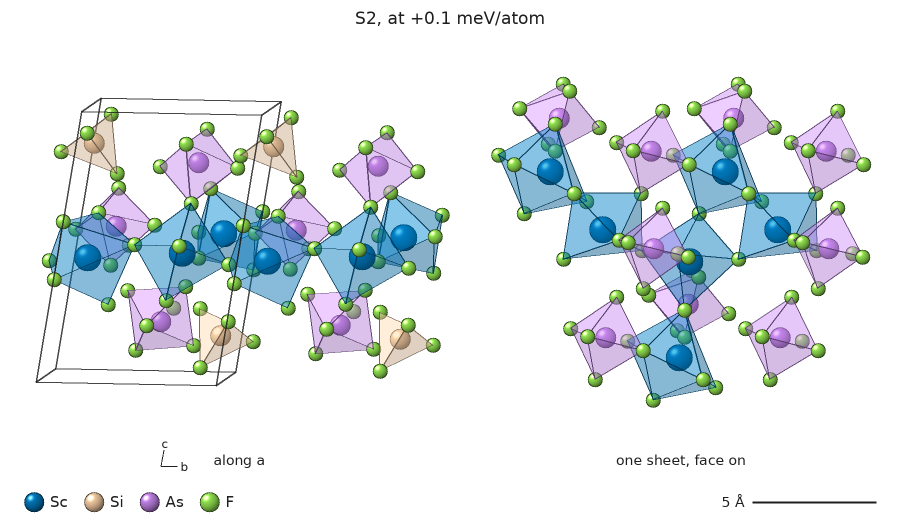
S2, at +0.1 meV/atom, seen along a (left) and as one sheet, face on (right), with its conventional cell outlined. Polyhedra are drawn round Sc, Si and As.

S3, with 40 atoms in the cell that was calculated:
P1; a 7.374, b 7.554, c 11.357, α 77.2, β 72.1, γ 75.5
Sc 0.846 0.927 0.511
Sc 0.216 0.582 0.469
Sc 0.335 0.049 0.470
Si 0.026 0.045 0.157
Si 0.940 0.605 0.912
As 0.707 0.471 0.529
As 0.410 0.959 0.792
As 0.409 0.383 0.165
F 0.486 0.728 0.804
F 0.230 0.920 0.147
F 0.705 0.380 0.677
F 0.707 0.564 0.379
F 0.336 0.943 0.653
F 0.291 0.303 0.510
F 0.345 0.804 0.425
F 0.340 0.191 0.292
F 0.451 0.514 0.569
F 0.863 0.606 0.055
F 0.961 0.441 0.487
F 0.693 0.691 0.561
F 0.022 0.771 0.384
F 0.878 0.936 0.152
F 0.038 0.215 0.052
F 0.957 0.116 0.287
F 0.165 0.542 0.875
F 0.887 0.805 0.843
F 0.718 0.256 0.495
F 0.020 0.707 0.603
F 0.623 0.003 0.431
F 0.048 0.055 0.515
F 0.356 0.517 0.292
F 0.169 0.447 0.176
F 0.632 0.310 0.190
F 0.451 0.240 0.062
F 0.467 0.569 0.061
F 0.848 0.473 0.871
F 0.183 0.944 0.882
F 0.648 0.973 0.679
F 0.499 0.978 0.907
F 0.352 0.190 0.749
Sc has 6 or 7 F at 1.98–2.32 Å (uncounted ones from 2.41); Si has 4 F at 1.55–1.58 Å; As has 6 F at 1.67–1.86 Å.
Volume 14.39 Å³/atom. Energy +0.2 meV/atom.
By those neighbours, the Sc polyhedra share corners and edges with one another and form sheets; no two Si share an anion; no two As share an anion. All the bonds between cations and anions together form isolated groups and sheets.

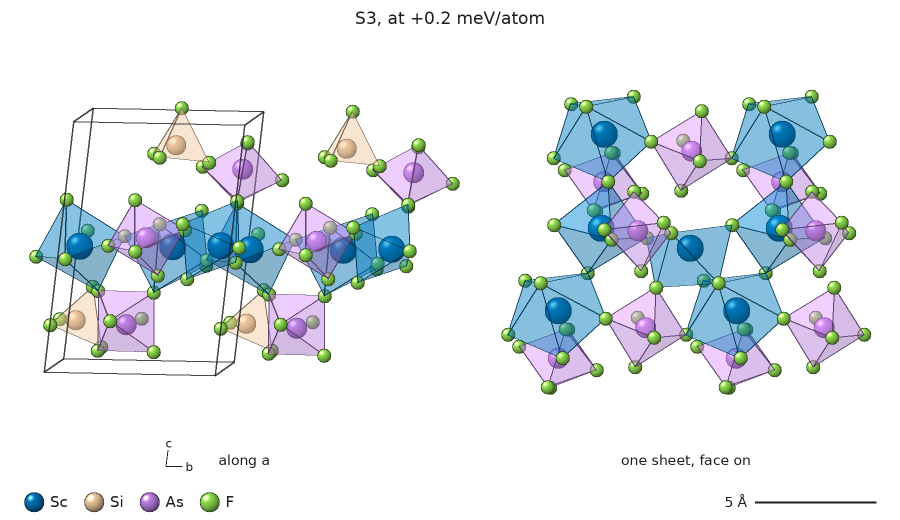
S3, at +0.2 meV/atom, seen along a (left) and as one sheet, face on (right), with its conventional cell outlined. Polyhedra are drawn round Sc, Si and As.

S4, with 40 atoms in the cell that was calculated:
P1; a 7.340, b 7.524, c 12.019, α 73.1, β 74.0, γ 76.9
Sc 0.038 0.182 0.478
Sc 0.364 0.809 0.522
Sc 0.906 0.717 0.475
Si 0.998 0.107 0.864
Si 0.484 0.882 0.180
As 0.495 0.253 0.545
As 0.045 0.568 0.191
As 0.584 0.619 0.789
F 0.284 0.556 0.160
F 0.097 0.195 0.929
F 0.605 0.272 0.401
F 0.385 0.235 0.690
F 0.043 0.688 0.306
F 0.646 0.782 0.442
F 0.158 0.679 0.520
F 0.764 0.699 0.650
F 0.497 0.489 0.527
F 0.291 0.037 0.398
F 0.489 0.016 0.564
F 0.272 0.306 0.506
F 0.123 0.970 0.605
F 0.994 0.236 0.737
F 0.788 0.090 0.934
F 0.111 0.911 0.851
F 0.584 0.771 0.084
F 0.298 0.009 0.150
F 0.720 0.187 0.582
F 0.426 0.742 0.305
F 0.923 0.440 0.506
F 0.930 0.992 0.435
F 0.415 0.694 0.690
F 0.544 0.844 0.799
F 0.630 0.414 0.749
F 0.762 0.553 0.863
F 0.406 0.555 0.906
F 0.621 0.001 0.193
F 0.009 0.783 0.099
F 0.078 0.349 0.304
F 0.046 0.445 0.095
F 0.807 0.573 0.254
Sc has 6 or 7 F at 1.98–2.37 Å; Si has 4 F at 1.54–1.58 Å; As has 6 F at 1.67–1.86 Å.
Volume 15.06 Å³/atom. Energy +0.5 meV/atom.
By those neighbours, the Sc polyhedra share corners and edges with one another and form sheets; no two Si share an anion; no two As share an anion. All the bonds between cations and anions together form isolated groups and sheets.

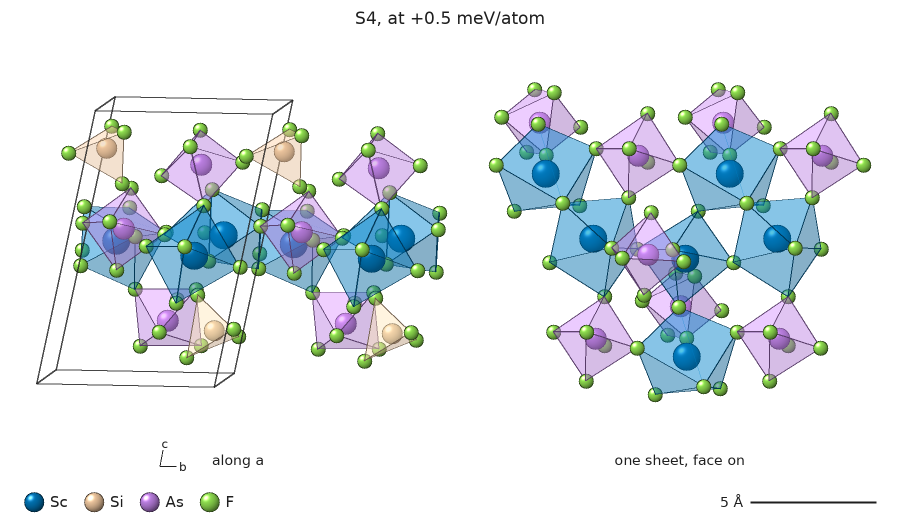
S4, at +0.5 meV/atom, seen along a (left) and as one sheet, face on (right), with its conventional cell outlined. Polyhedra are drawn round Sc, Si and As.

S5, with 40 atoms in the cell that was calculated:
P1; a 7.346, b 7.533, c 11.569, α 74.7, β 79.6, γ 77.1
Sc 0.034 0.175 0.483
Sc 0.367 0.805 0.523
Sc 0.902 0.712 0.475
Si 0.073 0.150 0.878
Si 0.429 0.873 0.177
As 0.503 0.249 0.546
As 0.989 0.554 0.191
As 0.630 0.620 0.793
F 0.222 0.544 0.154
F 0.186 0.947 0.888
F 0.588 0.262 0.400
F 0.417 0.235 0.692
F 0.010 0.681 0.304
F 0.636 0.778 0.442
F 0.161 0.675 0.521
F 0.786 0.700 0.652
F 0.503 0.485 0.526
F 0.273 0.031 0.399
F 0.499 0.012 0.567
F 0.273 0.300 0.508
F 0.141 0.965 0.610
F 0.192 0.272 0.909
F 0.884 0.148 0.962
F 0.031 0.232 0.744
F 0.521 0.760 0.081
F 0.234 0.989 0.144
F 0.733 0.185 0.583
F 0.393 0.736 0.304
F 0.925 0.435 0.509
F 0.921 0.985 0.437
F 0.444 0.690 0.693
F 0.588 0.845 0.802
F 0.672 0.415 0.752
F 0.820 0.561 0.867
F 0.471 0.555 0.911
F 0.559 0.003 0.187
F 0.933 0.763 0.095
F 0.047 0.341 0.307
F 0.970 0.422 0.099
F 0.764 0.558 0.260
Sc has 6 or 7 F at 1.98–2.30 Å (uncounted ones from 2.39); Si has 4 F at 1.54–1.58 Å; As has 6 F at 1.67–1.86 Å.
Volume 14.92 Å³/atom. Energy +0.6 meV/atom.
By those neighbours, the Sc polyhedra share corners and edges with one another and form sheets; no two Si share an anion; no two As share an anion. All the bonds between cations and anions together form isolated groups and sheets.

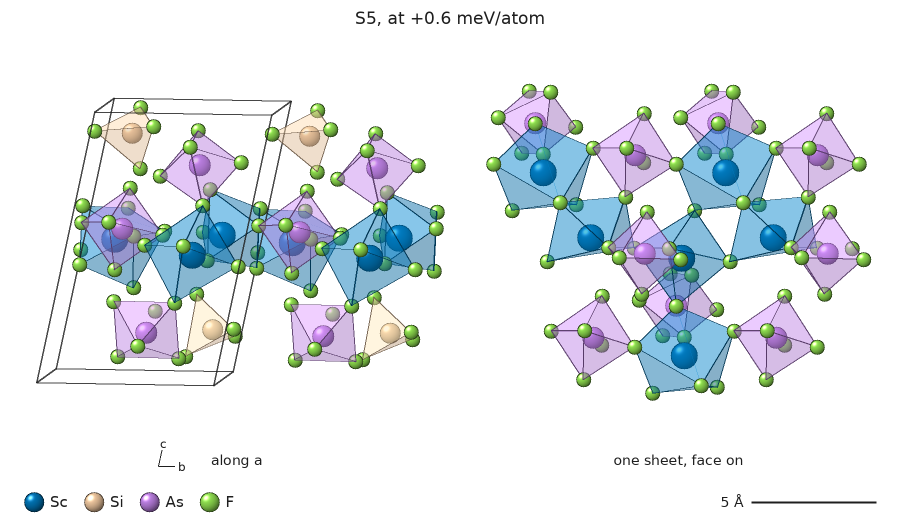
S5, at +0.6 meV/atom, seen along a (left) and as one sheet, face on (right), with its conventional cell outlined. Polyhedra are drawn round Sc, Si and As.

S6, with 40 atoms in the cell that was calculated:
P1; a 7.389, b 7.531, c 11.446, α 74.5, β 78.7, γ 76.8
Sc 0.041 0.175 0.482
Sc 0.374 0.803 0.520
Sc 0.907 0.711 0.479
Si 0.002 0.077 0.865
Si 0.439 0.877 0.175
As 0.506 0.248 0.544
As 0.004 0.556 0.187
As 0.621 0.619 0.798
F 0.238 0.551 0.154
F 0.876 0.958 0.838
F 0.508 0.485 0.520
F 0.500 0.011 0.568
F 0.013 0.682 0.304
F 0.645 0.777 0.442
F 0.166 0.674 0.522
F 0.785 0.698 0.657
F 0.418 0.240 0.692
F 0.280 0.032 0.397
F 0.594 0.256 0.396
F 0.277 0.300 0.506
F 0.146 0.965 0.611
F 0.037 0.235 0.747
F 0.902 0.167 0.973
F 0.195 0.956 0.894
F 0.530 0.763 0.077
F 0.245 0.995 0.145
F 0.735 0.185 0.581
F 0.404 0.738 0.304
F 0.930 0.434 0.511
F 0.929 0.984 0.437
F 0.446 0.680 0.692
F 0.566 0.845 0.804
F 0.675 0.410 0.759
F 0.800 0.568 0.879
F 0.455 0.551 0.914
F 0.571 0.004 0.184
F 0.950 0.767 0.091
F 0.058 0.342 0.303
F 0.000 0.427 0.090
F 0.777 0.557 0.251
Sc has 6 or 7 F at 1.98–2.37 Å; Si has 4 F at 1.54–1.58 Å; As has 6 F at 1.67–1.87 Å.
Volume 14.78 Å³/atom. Energy +0.6 meV/atom.
By those neighbours, the Sc polyhedra share corners and edges with one another and form sheets; no two Si share an anion; no two As share an anion. All the bonds between cations and anions together form isolated groups and sheets.

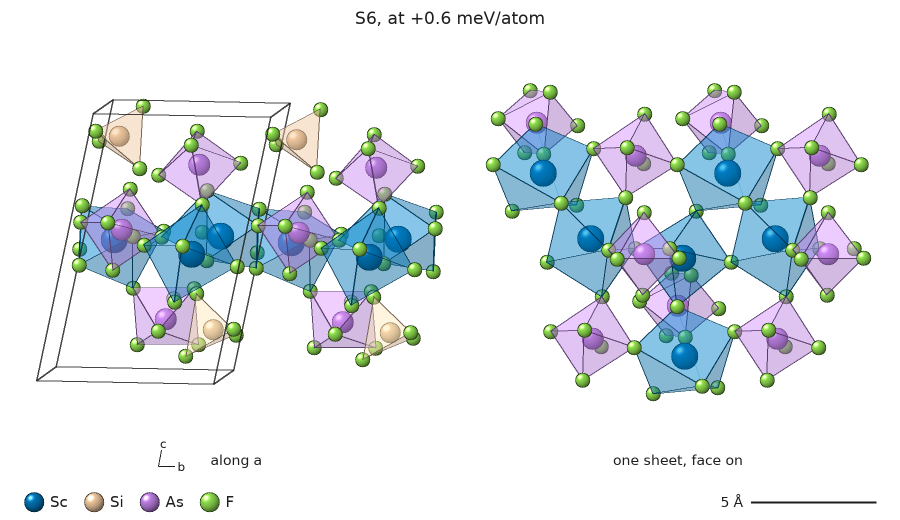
S6, at +0.6 meV/atom, seen along a (left) and as one sheet, face on (right), with its conventional cell outlined. Polyhedra are drawn round Sc, Si and As.

S7, with 40 atoms in the cell that was calculated:
P1; a 7.084, b 7.785, c 11.930, α 71.3, β 76.9, γ 76.1
Sc 0.967 0.148 0.460
Sc 0.331 0.810 0.524
Sc 0.886 0.657 0.482
Si 0.084 0.171 0.911
Si 0.513 0.985 0.135
As 0.491 0.219 0.549
As 0.029 0.561 0.183
As 0.576 0.596 0.798
F 0.273 0.505 0.182
F 0.268 0.018 0.937
F 0.662 0.261 0.414
F 0.343 0.163 0.681
F 0.018 0.646 0.314
F 0.607 0.726 0.449
F 0.151 0.652 0.521
F 0.763 0.627 0.658
F 0.495 0.428 0.562
F 0.234 0.014 0.388
F 0.497 0.001 0.532
F 0.304 0.303 0.467
F 0.099 0.974 0.597
F 0.152 0.360 0.851
F 0.940 0.173 0.030
F 0.976 0.131 0.825
F 0.649 0.938 0.023
F 0.373 0.173 0.096
F 0.881 0.930 0.444
F 0.389 0.832 0.204
F 0.705 0.120 0.612
F 0.018 0.334 0.293
F 0.399 0.679 0.692
F 0.572 0.820 0.780
F 0.587 0.385 0.785
F 0.761 0.524 0.879
F 0.389 0.579 0.913
F 0.639 0.000 0.222
F 0.034 0.777 0.096
F 0.916 0.383 0.511
F 0.031 0.469 0.074
F 0.779 0.599 0.219
Sc has 6 or 7 F at 1.98–2.27 Å; Si has 4 F at 1.55–1.56 Å; As has 6 F at 1.67–1.87 Å.
Volume 14.92 Å³/atom. Energy +0.9 meV/atom.
By those neighbours, the Sc polyhedra share corners and edges with one another and form sheets; no two Si share an anion; no two As share an anion. All the bonds between cations and anions together form isolated groups and sheets.

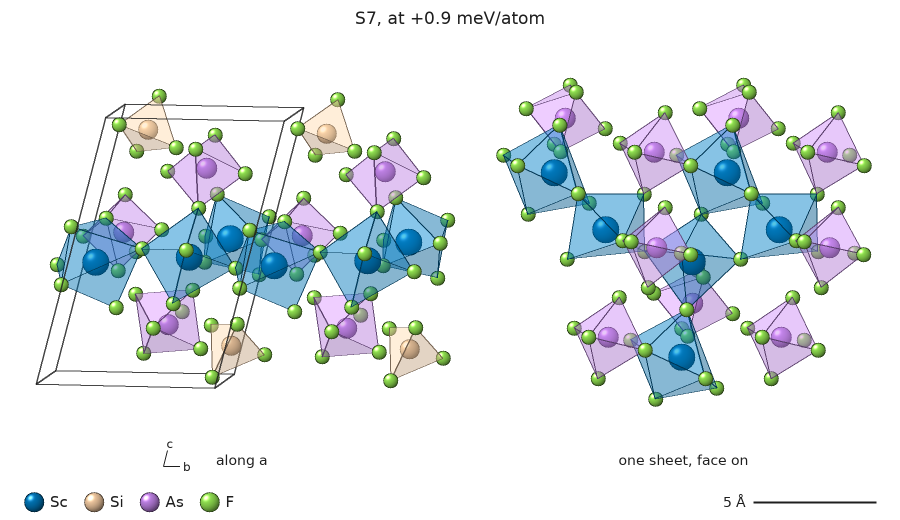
S7, at +0.9 meV/atom, seen along a (left) and as one sheet, face on (right), with its conventional cell outlined. Polyhedra are drawn round Sc, Si and As.

S8, with 40 atoms in the cell that was calculated:
P1; a 7.339, b 7.522, c 11.992, α 74.7, β 73.3, γ 77.0
Sc 0.040 0.180 0.483
Sc 0.366 0.810 0.524
Sc 0.909 0.717 0.476
Si 0.990 0.139 0.863
Si 0.492 0.867 0.180
As 0.494 0.257 0.550
As 0.060 0.550 0.193
As 0.577 0.640 0.792
F 0.301 0.529 0.169
F 0.974 0.237 0.732
F 0.610 0.274 0.405
F 0.377 0.243 0.694
F 0.052 0.677 0.309
F 0.649 0.781 0.443
F 0.160 0.681 0.520
F 0.763 0.704 0.652
F 0.495 0.493 0.535
F 0.295 0.032 0.402
F 0.490 0.022 0.565
F 0.273 0.307 0.510
F 0.124 0.972 0.609
F 0.079 0.264 0.910
F 0.120 0.946 0.860
F 0.785 0.113 0.941
F 0.601 0.756 0.082
F 0.304 0.985 0.150
F 0.716 0.194 0.587
F 0.434 0.731 0.304
F 0.924 0.441 0.509
F 0.931 0.990 0.441
F 0.411 0.709 0.694
F 0.543 0.867 0.797
F 0.616 0.430 0.757
F 0.753 0.577 0.866
F 0.394 0.590 0.910
F 0.622 0.994 0.193
F 0.037 0.758 0.099
F 0.080 0.338 0.309
F 0.068 0.419 0.099
F 0.819 0.563 0.252
Sc has 6 or 7 F at 1.98–2.35 Å; Si has 4 F at 1.55–1.58 Å; As has 6 F at 1.67–1.86 Å.
Volume 15.09 Å³/atom. Energy +1.1 meV/atom.
By those neighbours, the Sc polyhedra share corners and edges with one another and form sheets; no two Si share an anion; no two As share an anion. All the bonds between cations and anions together form isolated groups and sheets.

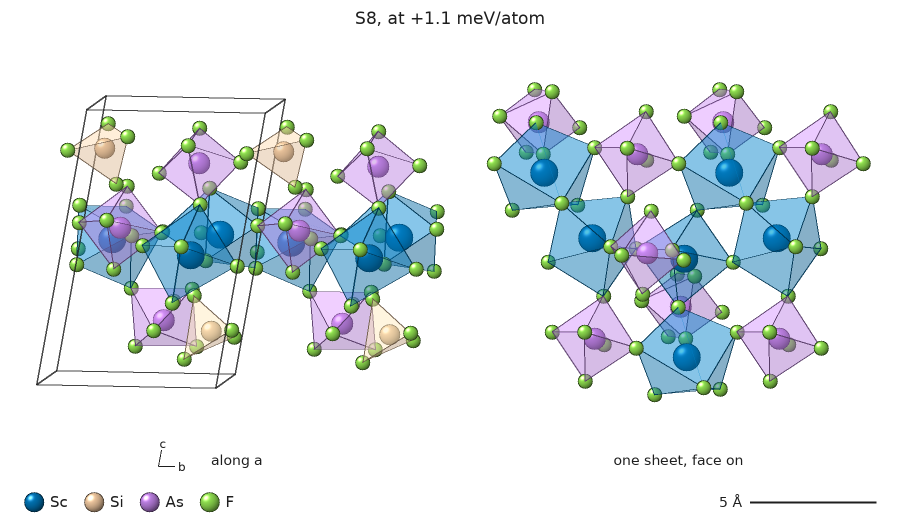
S8, at +1.1 meV/atom, seen along a (left) and as one sheet, face on (right), with its conventional cell outlined. Polyhedra are drawn round Sc, Si and As.

S9, with 40 atoms in the cell that was calculated:
P1; a 7.056, b 7.790, c 11.581, α 73.2, β 78.5, γ 76.9
Sc 0.972 0.152 0.463
Sc 0.332 0.816 0.526
Sc 0.883 0.663 0.484
Si 0.049 0.164 0.906
Si 0.530 0.979 0.132
As 0.497 0.223 0.552
As 0.031 0.550 0.179
As 0.582 0.622 0.805
F 0.271 0.503 0.192
F 0.240 0.047 0.954
F 0.501 0.431 0.566
F 0.503 0.003 0.535
F 0.998 0.648 0.311
F 0.234 0.016 0.388
F 0.154 0.656 0.521
F 0.767 0.653 0.663
F 0.354 0.170 0.687
F 0.105 0.981 0.601
F 0.663 0.260 0.416
F 0.306 0.299 0.470
F 0.406 0.680 0.695
F 0.090 0.355 0.830
F 0.885 0.184 0.015
F 0.981 0.070 0.824
F 0.644 0.928 0.015
F 0.415 0.178 0.102
F 0.883 0.933 0.446
F 0.386 0.845 0.198
F 0.714 0.129 0.616
F 0.016 0.331 0.294
F 0.604 0.726 0.450
F 0.558 0.849 0.783
F 0.614 0.406 0.794
F 0.762 0.576 0.890
F 0.394 0.600 0.918
F 0.675 0.966 0.221
F 0.038 0.759 0.087
F 0.920 0.390 0.515
F 0.055 0.443 0.069
F 0.782 0.582 0.201
Sc has 6 or 7 F at 1.98–2.28 Å; Si has 4 F at 1.55–1.56 Å; As has 6 F at 1.67–1.87 Å.
Volume 14.69 Å³/atom. Energy +1.2 meV/atom.
By those neighbours, the Sc polyhedra share corners and edges with one another and form sheets; no two Si share an anion; no two As share an anion. All the bonds between cations and anions together form isolated groups and sheets.

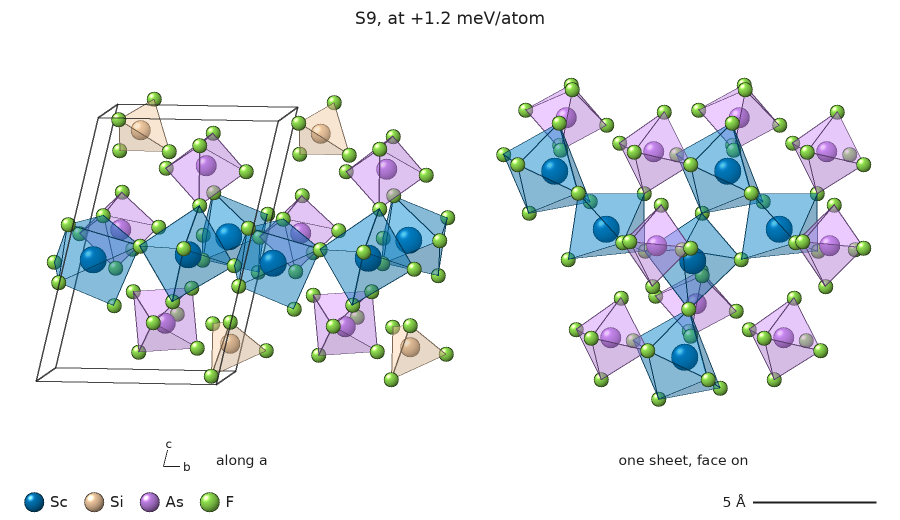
S9, at +1.2 meV/atom, seen along a (left) and as one sheet, face on (right), with its conventional cell outlined. Polyhedra are drawn round Sc, Si and As.

S10, with 40 atoms in the cell that was calculated:
P1; a 7.106, b 7.776, c 11.843, α 74.0, β 78.8, γ 76.6
Sc 0.994 0.147 0.464
Sc 0.360 0.813 0.522
Sc 0.911 0.658 0.482
Si 0.070 0.157 0.887
Si 0.450 0.891 0.166
As 0.523 0.225 0.549
As 0.013 0.541 0.188
As 0.611 0.612 0.794
F 0.258 0.507 0.169
F 0.201 0.964 0.897
F 0.687 0.251 0.416
F 0.386 0.183 0.682
F 0.023 0.639 0.312
F 0.634 0.733 0.447
F 0.177 0.655 0.522
F 0.610 0.833 0.780
F 0.531 0.438 0.555
F 0.258 0.015 0.390
F 0.523 0.003 0.538
F 0.331 0.300 0.471
F 0.131 0.978 0.597
F 0.194 0.293 0.893
F 0.895 0.148 0.988
F 0.991 0.218 0.765
F 0.545 0.803 0.061
F 0.261 0.030 0.132
F 0.740 0.132 0.611
F 0.391 0.744 0.279
F 0.945 0.388 0.509
F 0.909 0.928 0.444
F 0.790 0.638 0.655
F 0.429 0.693 0.690
F 0.801 0.540 0.871
F 0.431 0.599 0.909
F 0.614 0.404 0.777
F 0.594 0.988 0.197
F 0.988 0.753 0.101
F 0.038 0.321 0.297
F 0.000 0.435 0.085
F 0.770 0.563 0.239
Sc has 6 or 7 F at 1.98–2.27 Å; Si has 4 F at 1.55–1.57 Å; As has 6 F at 1.67–1.87 Å.
Volume 15.14 Å³/atom. Energy +1.2 meV/atom.
By those neighbours, the Sc polyhedra share corners and edges with one another and form sheets; no two Si share an anion; no two As share an anion. All the bonds between cations and anions together form isolated groups and sheets.

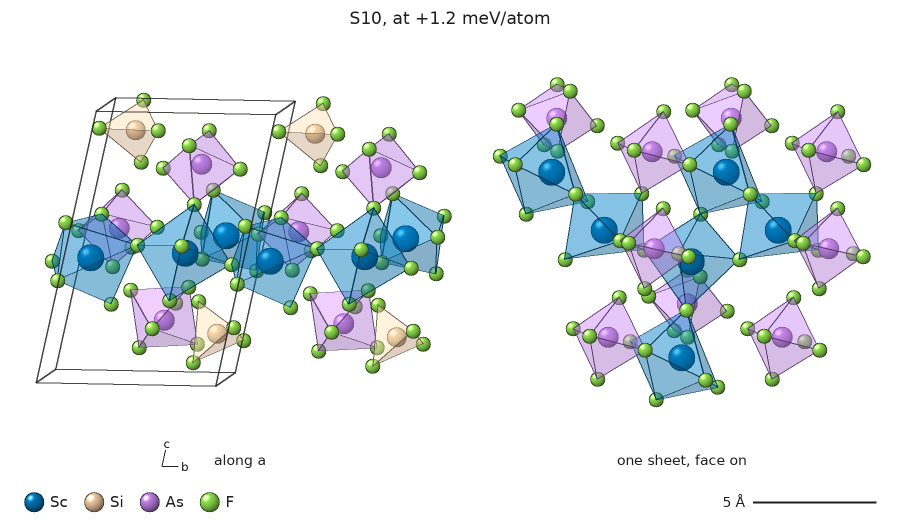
S10, at +1.2 meV/atom, seen along a (left) and as one sheet, face on (right), with its conventional cell outlined. Polyhedra are drawn round Sc, Si and As.

S11, with 40 atoms in the cell that was calculated:
P1; a 7.080, b 7.777, c 11.914, α 73.6, β 78.0, γ 76.4
Sc 0.979 0.149 0.468
Sc 0.343 0.815 0.529
Sc 0.897 0.660 0.486
Si 0.067 0.168 0.902
Si 0.480 0.937 0.157
As 0.504 0.227 0.555
As 0.021 0.545 0.193
As 0.593 0.615 0.800
F 0.267 0.494 0.183
F 0.223 0.989 0.922
F 0.672 0.257 0.422
F 0.362 0.180 0.686
F 0.024 0.637 0.320
F 0.618 0.731 0.453
F 0.163 0.657 0.526
F 0.775 0.638 0.660
F 0.511 0.438 0.564
F 0.244 0.014 0.396
F 0.508 0.006 0.541
F 0.315 0.304 0.475
F 0.112 0.981 0.602
F 0.168 0.333 0.878
F 0.905 0.161 0.013
F 0.970 0.183 0.793
F 0.595 0.871 0.047
F 0.313 0.102 0.119
F 0.721 0.132 0.616
F 0.387 0.781 0.248
F 0.929 0.388 0.516
F 0.892 0.931 0.449
F 0.411 0.695 0.696
F 0.594 0.836 0.783
F 0.597 0.405 0.784
F 0.783 0.542 0.876
F 0.411 0.604 0.914
F 0.620 0.996 0.218
F 0.017 0.757 0.107
F 0.024 0.324 0.302
F 0.011 0.445 0.088
F 0.774 0.580 0.236
Sc has 6 or 7 F at 1.98–2.27 Å; Si has 4 F at 1.55–1.56 Å; As has 6 F at 1.67–1.87 Å.
Volume 15.12 Å³/atom. Energy +1.2 meV/atom.
By those neighbours, the Sc polyhedra share corners and edges with one another and form sheets; no two Si share an anion; no two As share an anion. All the bonds between cations and anions together form isolated groups and sheets.

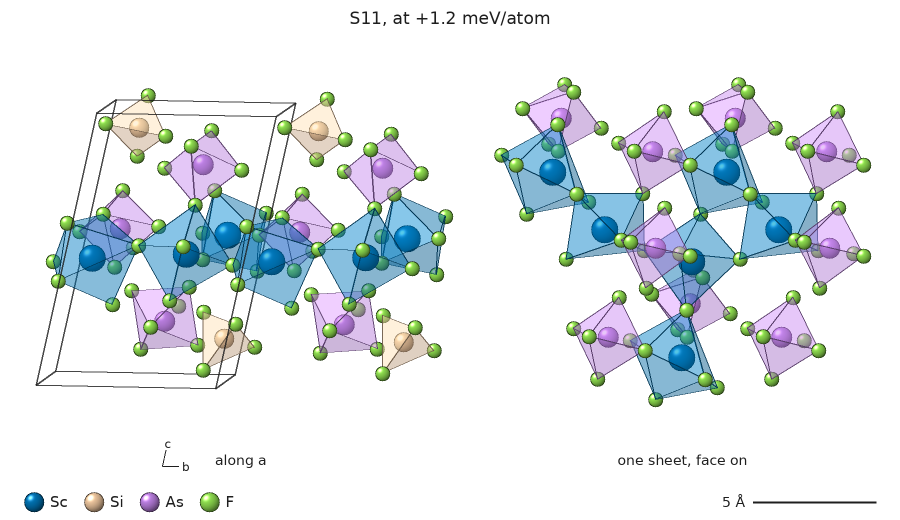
S11, at +1.2 meV/atom, seen along a (left) and as one sheet, face on (right), with its conventional cell outlined. Polyhedra are drawn round Sc, Si and As.

S12, with 40 atoms in the cell that was calculated:
P1; a 7.094, b 7.776, c 11.866, α 74.0, β 78.7, γ 76.6
Sc 0.987 0.149 0.470
Sc 0.353 0.815 0.530
Sc 0.904 0.660 0.488
Si 0.068 0.162 0.897
Si 0.458 0.907 0.168
As 0.515 0.227 0.557
As 0.013 0.542 0.195
As 0.605 0.615 0.801
F 0.259 0.502 0.179
F 0.207 0.973 0.911
F 0.680 0.255 0.424
F 0.377 0.184 0.689
F 0.021 0.639 0.320
F 0.626 0.734 0.454
F 0.171 0.657 0.528
F 0.784 0.639 0.661
F 0.523 0.439 0.564
F 0.252 0.016 0.398
F 0.517 0.006 0.544
F 0.324 0.302 0.478
F 0.123 0.980 0.604
F 0.185 0.310 0.893
F 0.898 0.154 0.001
F 0.982 0.209 0.779
F 0.558 0.826 0.061
F 0.277 0.056 0.132
F 0.733 0.134 0.618
F 0.387 0.756 0.275
F 0.938 0.389 0.516
F 0.901 0.931 0.451
F 0.422 0.696 0.697
F 0.606 0.836 0.785
F 0.607 0.406 0.785
F 0.796 0.542 0.877
F 0.425 0.603 0.916
F 0.603 0.991 0.209
F 0.996 0.755 0.108
F 0.030 0.323 0.304
F 0.000 0.438 0.091
F 0.769 0.569 0.243
Sc has 6 or 7 F at 1.98–2.27 Å; Si has 4 F at 1.55–1.56 Å; As has 6 F at 1.67–1.87 Å.
Volume 15.14 Å³/atom. Energy +1.2 meV/atom.
By those neighbours, the Sc polyhedra share corners and edges with one another and form sheets; no two Si share an anion; no two As share an anion. All the bonds between cations and anions together form isolated groups and sheets.

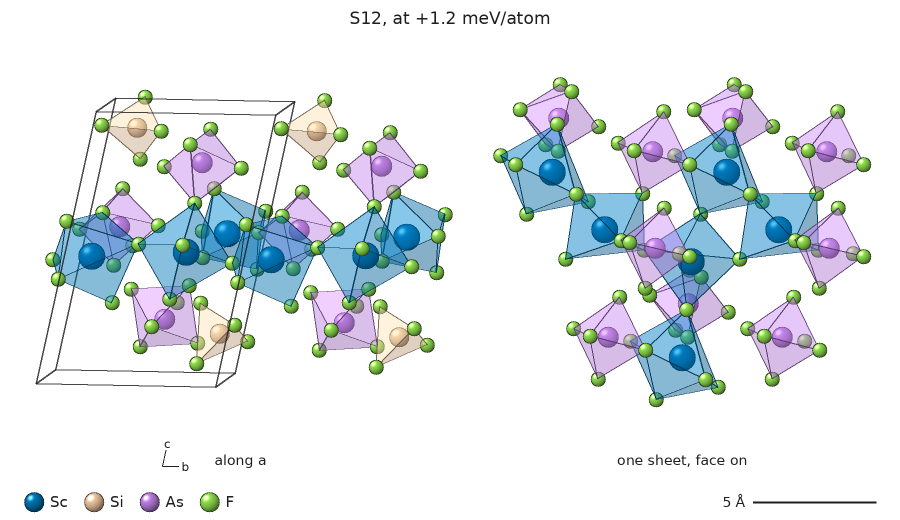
S12, at +1.2 meV/atom, seen along a (left) and as one sheet, face on (right), with its conventional cell outlined. Polyhedra are drawn round Sc, Si and As.

S13, with 40 atoms in the cell that was calculated:
P1; a 7.089, b 7.776, c 11.889, α 73.9, β 78.3, γ 76.4
Sc 0.979 0.150 0.471
Sc 0.344 0.816 0.531
Sc 0.897 0.661 0.489
Si 0.062 0.166 0.901
Si 0.464 0.919 0.165
As 0.506 0.228 0.557
As 0.015 0.543 0.196
As 0.594 0.616 0.802
F 0.261 0.496 0.184
F 0.208 0.981 0.916
F 0.672 0.257 0.425
F 0.365 0.184 0.689
F 0.021 0.637 0.322
F 0.619 0.733 0.455
F 0.163 0.658 0.529
F 0.775 0.639 0.663
F 0.513 0.440 0.566
F 0.244 0.016 0.399
F 0.509 0.007 0.544
F 0.315 0.304 0.478
F 0.113 0.982 0.605
F 0.174 0.321 0.888
F 0.896 0.158 0.008
F 0.971 0.200 0.786
F 0.570 0.843 0.057
F 0.288 0.073 0.129
F 0.722 0.134 0.619
F 0.384 0.765 0.266
F 0.929 0.389 0.518
F 0.893 0.931 0.452
F 0.412 0.698 0.699
F 0.596 0.838 0.786
F 0.596 0.408 0.787
F 0.785 0.543 0.879
F 0.413 0.606 0.917
F 0.607 0.994 0.214
F 0.005 0.756 0.110
F 0.023 0.323 0.305
F 0.003 0.442 0.091
F 0.769 0.576 0.242
Sc has 6 or 7 F at 1.98–2.26 Å; Si has 4 F at 1.55–1.56 Å; As has 6 F at 1.67–1.87 Å.
Volume 15.13 Å³/atom. Energy +1.2 meV/atom.
By those neighbours, the Sc polyhedra share corners and edges with one another and form sheets; no two Si share an anion; no two As share an anion. All the bonds between cations and anions together form isolated groups and sheets.

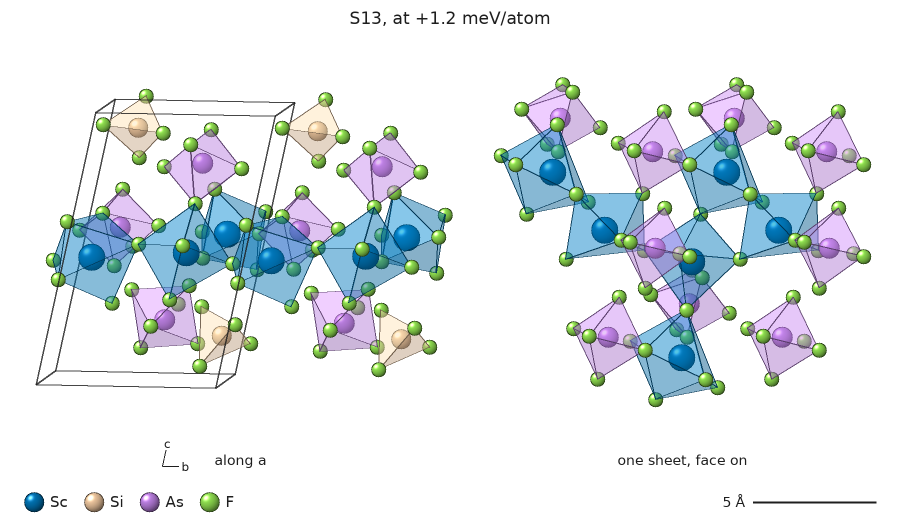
S13, at +1.2 meV/atom, seen along a (left) and as one sheet, face on (right), with its conventional cell outlined. Polyhedra are drawn round Sc, Si and As.

S14, with 40 atoms in the cell that was calculated:
P1; a 7.074, b 7.754, c 11.867, α 75.5, β 72.9, γ 76.9
Sc 0.872 0.951 0.516
Sc 0.272 0.658 0.454
Sc 0.349 0.133 0.475
Si 0.812 0.937 0.089
Si 0.993 0.462 0.877
As 0.687 0.523 0.545
As 0.446 0.973 0.792
As 0.365 0.455 0.174
F 0.467 0.759 0.777
F 0.792 0.100 0.984
F 0.735 0.476 0.680
F 0.931 0.504 0.466
F 0.356 0.037 0.652
F 0.336 0.591 0.287
F 0.428 0.573 0.606
F 0.353 0.260 0.303
F 0.676 0.306 0.550
F 0.047 0.732 0.591
F 0.692 0.754 0.533
F 0.292 0.385 0.503
F 0.372 0.886 0.442
F 0.608 0.934 0.186
F 0.972 0.954 0.149
F 0.871 0.756 0.044
F 0.052 0.341 0.990
F 0.763 0.527 0.904
F 0.061 0.847 0.380
F 0.103 0.628 0.833
F 0.651 0.086 0.436
F 0.054 0.113 0.512
F 0.612 0.585 0.409
F 0.113 0.480 0.215
F 0.612 0.420 0.169
F 0.393 0.312 0.084
F 0.370 0.645 0.069
F 0.056 0.354 0.774
F 0.208 0.983 0.874
F 0.696 0.969 0.685
F 0.557 0.916 0.906
F 0.445 0.195 0.775
Sc has 6 or 7 F at 1.98–2.28 Å; Si has 4 F at 1.55–1.56 Å; As has 6 F at 1.67–1.87 Å.
Volume 14.85 Å³/atom. Energy +1.4 meV/atom.
By those neighbours, the Sc polyhedra share corners and edges with one another and form sheets; no two Si share an anion; no two As share an anion. All the bonds between cations and anions together form isolated groups and sheets.

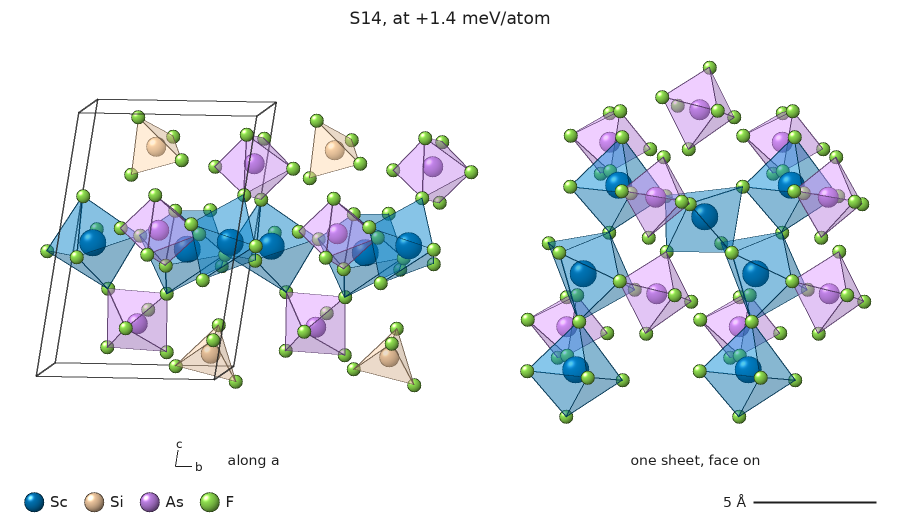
S14, at +1.4 meV/atom, seen along a (left) and as one sheet, face on (right), with its conventional cell outlined. Polyhedra are drawn round Sc, Si and As.

S15, with 40 atoms in the cell that was calculated:
P1; a 7.070, b 7.749, c 11.832, α 76.0, β 73.5, γ 76.9
Sc 0.889 0.954 0.520
Sc 0.288 0.659 0.457
Sc 0.367 0.135 0.477
Si 0.854 0.951 0.094
Si 0.010 0.477 0.880
As 0.704 0.526 0.549
As 0.466 0.979 0.795
As 0.384 0.455 0.177
F 0.486 0.765 0.780
F 0.820 0.111 0.990
F 0.755 0.481 0.683
F 0.629 0.585 0.412
F 0.377 0.041 0.654
F 0.310 0.387 0.506
F 0.389 0.888 0.444
F 0.369 0.261 0.306
F 0.695 0.308 0.554
F 0.066 0.735 0.594
F 0.709 0.757 0.537
F 0.447 0.576 0.610
F 0.075 0.848 0.385
F 0.664 0.957 0.200
F 0.033 0.966 0.139
F 0.891 0.769 0.052
F 0.074 0.359 0.994
F 0.780 0.537 0.908
F 0.948 0.506 0.470
F 0.114 0.646 0.837
F 0.669 0.087 0.439
F 0.073 0.116 0.515
F 0.352 0.593 0.290
F 0.132 0.481 0.214
F 0.629 0.419 0.175
F 0.414 0.310 0.087
F 0.392 0.643 0.072
F 0.078 0.368 0.777
F 0.227 0.991 0.875
F 0.716 0.973 0.690
F 0.575 0.923 0.910
F 0.465 0.201 0.778
Sc has 6 or 7 F at 1.98–2.28 Å; Si has 4 F at 1.55–1.56 Å; As has 6 F at 1.67–1.87 Å.
Volume 14.85 Å³/atom. Energy +1.4 meV/atom.
By those neighbours, the Sc polyhedra share corners and edges with one another and form sheets; no two Si share an anion; no two As share an anion. All the bonds between cations and anions together form isolated groups and sheets.

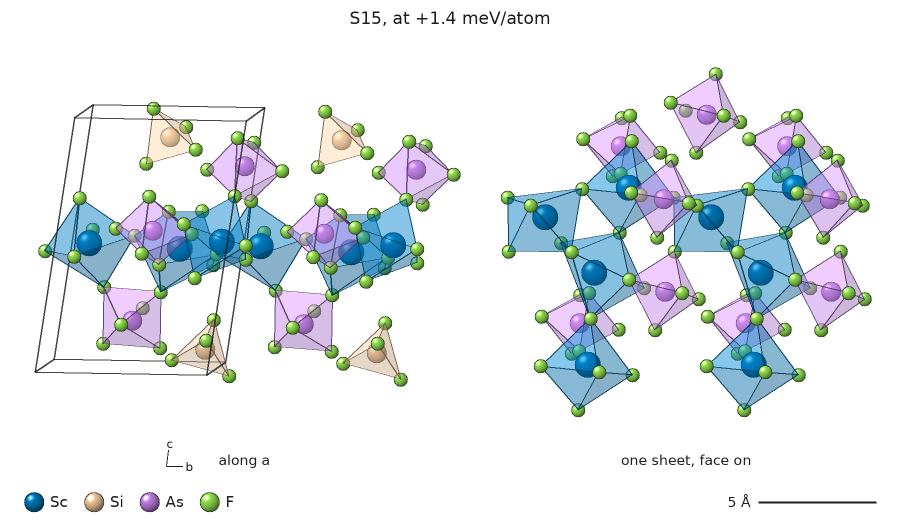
S15, at +1.4 meV/atom, seen along a (left) and as one sheet, face on (right), with its conventional cell outlined. Polyhedra are drawn round Sc, Si and As.

S16, with 40 atoms in the cell that was calculated:
P1; a 7.295, b 7.571, c 11.318, α 77.3, β 73.2, γ 76.9
Sc 0.889 0.964 0.525
Sc 0.253 0.628 0.476
Sc 0.389 0.098 0.465
Si 0.852 0.958 0.094
Si 0.033 0.493 0.871
As 0.736 0.512 0.548
As 0.458 0.987 0.801
As 0.385 0.452 0.170
F 0.501 0.760 0.800
F 0.824 0.105 0.978
F 0.732 0.447 0.699
F 0.735 0.581 0.395
F 0.394 0.009 0.650
F 0.336 0.351 0.506
F 0.393 0.844 0.436
F 0.391 0.241 0.290
F 0.749 0.288 0.532
F 0.063 0.752 0.613
F 0.725 0.741 0.561
F 0.481 0.553 0.586
F 0.061 0.823 0.394
F 0.652 0.949 0.191
F 0.991 0.009 0.157
F 0.936 0.766 0.055
F 0.045 0.353 0.992
F 0.826 0.610 0.886
F 0.990 0.489 0.506
F 0.187 0.618 0.841
F 0.680 0.058 0.432
F 0.099 0.104 0.504
F 0.376 0.574 0.296
F 0.141 0.474 0.226
F 0.628 0.414 0.149
F 0.396 0.320 0.066
F 0.376 0.654 0.073
F 0.077 0.389 0.758
F 0.222 0.997 0.874
F 0.709 0.984 0.701
F 0.540 0.967 0.927
F 0.441 0.217 0.768
Sc has 6 or 7 F at 1.98–2.30 Å; Si has 4 F at 1.55–1.56 Å; As has 6 F at 1.67–1.86 Å.
Volume 14.37 Å³/atom. Energy +1.6 meV/atom.
By those neighbours, the Sc polyhedra share corners and edges with one another and form sheets; no two Si share an anion; no two As share an anion. All the bonds between cations and anions together form isolated groups and sheets.

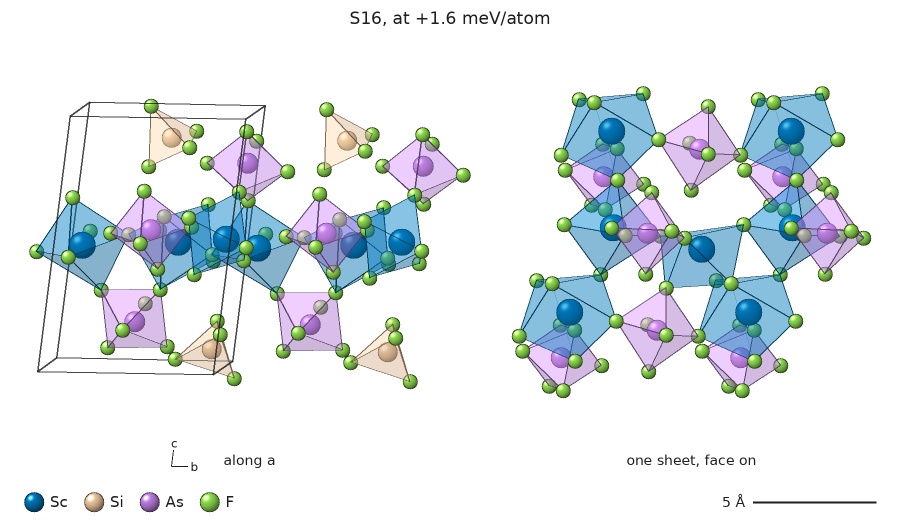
S16, at +1.6 meV/atom, seen along a (left) and as one sheet, face on (right), with its conventional cell outlined. Polyhedra are drawn round Sc, Si and As.

S17, with 40 atoms in the cell that was calculated:
P1; a 7.008, b 7.756, c 11.483, α 77.8, β 79.9, γ 77.7
Sc 0.968 0.144 0.461
Sc 0.319 0.815 0.536
Sc 0.877 0.657 0.468
Si 0.052 0.180 0.902
Si 0.488 0.946 0.145
As 0.494 0.228 0.555
As 0.046 0.536 0.205
As 0.604 0.639 0.795
F 0.277 0.453 0.151
F 0.176 0.323 0.904
F 0.656 0.245 0.417
F 0.360 0.197 0.690
F 0.129 0.585 0.331
F 0.586 0.732 0.454
F 0.130 0.661 0.535
F 0.761 0.649 0.648
F 0.500 0.442 0.560
F 0.229 0.994 0.393
F 0.496 0.005 0.544
F 0.298 0.288 0.477
F 0.093 0.996 0.601
F 0.961 0.225 0.783
F 0.884 0.178 0.010
F 0.185 0.992 0.911
F 0.618 0.917 0.025
F 0.295 0.082 0.121
F 0.716 0.145 0.614
F 0.435 0.765 0.216
F 0.914 0.390 0.507
F 0.878 0.924 0.434
F 0.399 0.712 0.703
F 0.612 0.858 0.778
F 0.590 0.430 0.784
F 0.808 0.572 0.863
F 0.440 0.640 0.920
F 0.603 0.019 0.223
F 0.047 0.748 0.134
F 0.032 0.314 0.295
F 0.931 0.482 0.106
F 0.817 0.605 0.292
Sc has 6 or 7 F at 1.97–2.27 Å; Si has 4 F at 1.55–1.56 Å; As has 6 F at 1.67–1.85 Å.
Volume 14.76 Å³/atom. Energy +1.7 meV/atom.

S18, with 40 atoms in the cell that was calculated:
P1; a 7.040, b 7.235, c 11.217, α 92.5, β 101.0, γ 90.7
Sc 0.501 0.030 0.773
Sc 0.906 0.392 0.794
Sc 0.439 0.532 0.893
Si 0.580 0.078 0.266
Si 0.147 0.539 0.210
As 0.103 0.082 0.568
As 0.917 0.985 0.980
As 0.557 0.599 0.565
F 0.672 0.696 0.466
F 0.396 0.252 0.845
F 0.594 0.381 0.520
F 0.736 0.926 0.275
F 0.460 0.053 0.366
F 0.694 0.101 0.958
F 0.184 0.961 0.704
F 0.699 0.202 0.729
F 0.447 0.060 0.138
F 0.874 0.011 0.564
F 0.005 0.182 0.907
F 0.055 0.228 0.455
F 0.684 0.270 0.282
F 0.129 0.885 0.975
F 0.539 0.826 0.633
F 0.458 0.806 0.861
F 0.059 0.272 0.669
F 0.821 0.807 0.041
F 0.153 0.902 0.481
F 0.288 0.385 0.259
F 0.253 0.730 0.222
F 0.990 0.103 0.113
F 0.787 0.587 0.670
F 0.146 0.540 0.838
F 0.981 0.549 0.284
F 0.456 0.523 0.687
F 0.726 0.492 0.891
F 0.334 0.609 0.481
F 0.056 0.490 0.074
F 0.448 0.528 0.055
F 0.348 0.155 0.603
F 0.821 0.896 0.832
Sc has 5 to 7 F at 1.82–2.28 Å (uncounted ones from 2.33); Si has 4 F at 1.55–1.56 Å; As has 6 F at 1.67–1.83 Å.
Volume 14.00 Å³/atom. Energy +1.9 meV/atom.

S19, with 40 atoms in the cell that was calculated:
P1; a 7.063, b 7.743, c 11.284, α 98.4, β 90.2, γ 103.1
Sc 0.068 0.136 0.536
Sc 0.690 0.810 0.466
Sc 0.152 0.648 0.506
Si 0.938 0.068 0.105
Si 0.423 0.085 0.857
As 0.513 0.222 0.435
As 0.012 0.493 0.804
As 0.360 0.645 0.189
F 0.789 0.466 0.739
F 0.743 0.065 0.040
F 0.391 0.237 0.572
F 0.609 0.194 0.300
F 0.100 0.626 0.682
F 0.442 0.715 0.545
F 0.872 0.649 0.467
F 0.221 0.645 0.330
F 0.505 0.437 0.427
F 0.591 0.076 0.768
F 0.515 0.999 0.451
F 0.730 0.284 0.512
F 0.894 0.996 0.397
F 0.982 0.225 0.211
F 0.105 0.095 0.016
F 0.924 0.887 0.152
F 0.385 0.916 0.919
F 0.476 0.261 0.947
F 0.277 0.139 0.376
F 0.834 0.975 0.605
F 0.107 0.381 0.483
F 0.168 0.912 0.539
F 0.572 0.714 0.296
F 0.359 0.865 0.206
F 0.367 0.433 0.204
F 0.148 0.581 0.111
F 0.510 0.656 0.075
F 0.239 0.081 0.779
F 0.997 0.684 0.890
F 0.038 0.301 0.694
F 0.933 0.353 0.902
F 0.249 0.515 0.838
Sc has 6 or 7 F at 1.98–2.33 Å; Si has 4 F at 1.55–1.57 Å; As has 6 F at 1.67–1.87 Å.
Volume 14.86 Å³/atom. Energy +1.9 meV/atom.

S20, with 40 atoms in the cell that was calculated:
P1; a 7.096, b 7.735, c 11.456, α 98.4, β 92.2, γ 105.1
Sc 0.053 0.143 0.546
Sc 0.659 0.814 0.479
Sc 0.124 0.661 0.531
Si 0.910 0.017 0.068
Si 0.432 0.092 0.885
As 0.497 0.235 0.454
As 0.072 0.493 0.825
As 0.288 0.645 0.216
F 0.827 0.435 0.799
F 0.837 0.945 0.936
F 0.495 0.010 0.468
F 0.489 0.450 0.446
F 0.074 0.622 0.700
F 0.417 0.724 0.563
F 0.844 0.662 0.490
F 0.176 0.679 0.360
F 0.380 0.250 0.588
F 0.491 0.291 0.949
F 0.590 0.210 0.323
F 0.717 0.303 0.535
F 0.869 0.995 0.408
F 0.827 0.179 0.113
F 0.137 0.081 0.079
F 0.841 0.865 0.144
F 0.451 0.962 0.973
F 0.564 0.069 0.782
F 0.150 0.928 0.567
F 0.813 0.992 0.613
F 0.255 0.146 0.394
F 0.067 0.300 0.710
F 0.518 0.711 0.313
F 0.320 0.870 0.221
F 0.269 0.433 0.243
F 0.062 0.590 0.148
F 0.413 0.622 0.097
F 0.218 0.042 0.828
F 0.080 0.684 0.918
F 0.087 0.392 0.498
F 0.070 0.358 0.927
F 0.317 0.546 0.818
Sc has 6 or 7 F at 1.98–2.29 Å; Si has 4 F at 1.55–1.56 Å; As has 6 F at 1.67–1.86 Å.
Volume 14.97 Å³/atom. Energy +2.0 meV/atom.
By those neighbours, the Sc polyhedra share corners and edges with one another and form sheets; no two Si share an anion; no two As share an anion. All the bonds between cations and anions together form isolated groups and sheets.

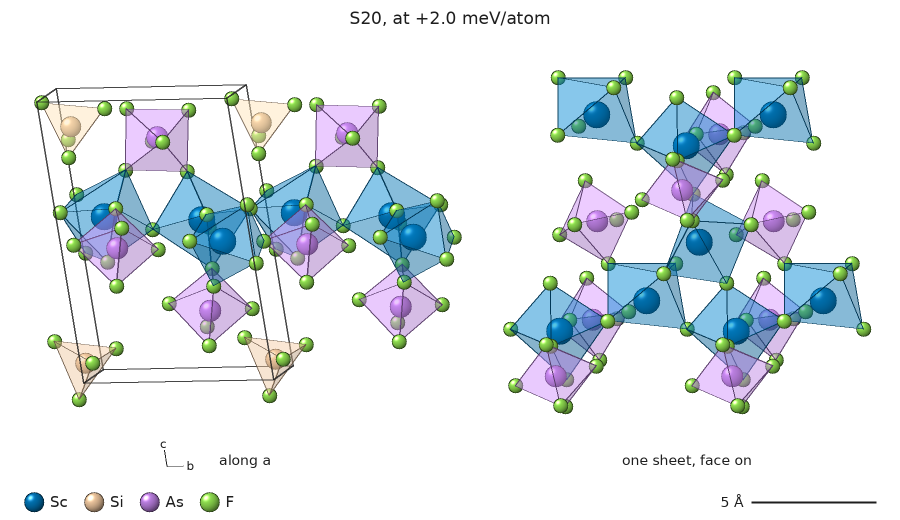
S20, at +2.0 meV/atom, seen along a (left) and as one sheet, face on (right), with its conventional cell outlined. Polyhedra are drawn round Sc, Si and As.

S21, with 40 atoms in the cell that was calculated:
P1; a 7.155, b 7.584, c 11.627, α 76.5, β 82.5, γ 77.5
Sc 0.992 0.166 0.489
Sc 0.330 0.806 0.544
Sc 0.863 0.698 0.482
Si 0.015 0.079 0.895
Si 0.519 0.977 0.136
As 0.478 0.240 0.567
As 0.010 0.523 0.198
As 0.625 0.634 0.805
F 0.241 0.472 0.229
F 0.214 0.044 0.946
F 0.572 0.277 0.424
F 0.391 0.199 0.710
F 0.969 0.655 0.318
F 0.586 0.749 0.452
F 0.134 0.672 0.524
F 0.767 0.679 0.658
F 0.467 0.467 0.569
F 0.361 0.872 0.205
F 0.488 0.008 0.565
F 0.247 0.289 0.519
F 0.109 0.972 0.622
F 0.011 0.232 0.779
F 0.855 0.146 0.988
F 0.983 0.901 0.865
F 0.612 0.887 0.030
F 0.431 0.183 0.091
F 0.714 0.172 0.609
F 0.230 0.014 0.414
F 0.892 0.424 0.518
F 0.869 0.970 0.453
F 0.418 0.703 0.712
F 0.605 0.861 0.797
F 0.636 0.421 0.780
F 0.830 0.572 0.872
F 0.471 0.603 0.926
F 0.673 0.963 0.223
F 0.032 0.721 0.101
F 0.981 0.320 0.317
F 0.042 0.388 0.099
F 0.768 0.565 0.202
Sc has 6 or 7 F at 1.97–2.32 Å; Si has 4 F at 1.55–1.56 Å; As has 6 F at 1.67–1.87 Å.
Volume 14.92 Å³/atom. Energy +2.0 meV/atom.

S22, with 40 atoms in the cell that was calculated:
P1; a 7.050, b 7.750, c 11.349, α 99.0, β 90.9, γ 102.9
Sc 0.046 0.135 0.539
Sc 0.668 0.807 0.472
Sc 0.133 0.649 0.517
Si 0.933 0.026 0.092
Si 0.422 0.077 0.865
As 0.491 0.217 0.442
As 0.009 0.490 0.811
As 0.325 0.633 0.200
F 0.785 0.467 0.747
F 0.796 0.005 0.979
F 0.371 0.234 0.578
F 0.584 0.189 0.308
F 0.095 0.625 0.692
F 0.424 0.715 0.553
F 0.850 0.647 0.479
F 0.194 0.650 0.342
F 0.484 0.433 0.437
F 0.567 0.089 0.763
F 0.491 0.993 0.455
F 0.710 0.277 0.519
F 0.872 0.987 0.401
F 0.914 0.194 0.182
F 0.147 0.051 0.055
F 0.876 0.857 0.152
F 0.401 0.892 0.906
F 0.495 0.234 0.969
F 0.251 0.135 0.383
F 0.813 0.979 0.608
F 0.084 0.381 0.489
F 0.147 0.914 0.551
F 0.543 0.698 0.304
F 0.338 0.855 0.212
F 0.320 0.421 0.219
F 0.109 0.576 0.124
F 0.469 0.627 0.085
F 0.222 0.088 0.810
F 0.998 0.682 0.900
F 0.030 0.298 0.699
F 0.930 0.350 0.907
F 0.246 0.509 0.845
Sc has 6 or 7 F at 1.98–2.31 Å; Si has 4 F at 1.55–1.56 Å; As has 6 F at 1.67–1.87 Å.
Volume 14.90 Å³/atom. Energy +2.0 meV/atom.

S23, with 40 atoms in the cell that was calculated:
P1; a 7.177, b 7.219, c 11.130, α 91.5, β 100.3, γ 91.3
Sc 0.824 0.631 0.206
Sc 0.205 0.997 0.218
Sc 0.293 0.499 0.111
Si 0.590 0.475 0.786
Si 0.181 0.931 0.746
As 0.170 0.412 0.437
As 0.815 0.041 0.011
As 0.666 0.940 0.447
F 0.894 0.900 0.505
F 0.008 0.531 0.112
F 0.634 0.101 0.551
F 0.441 0.616 0.731
F 0.498 0.278 0.785
F 0.739 0.928 0.878
F 0.944 0.455 0.340
F 0.028 0.819 0.274
F 0.676 0.538 0.920
F 0.151 0.194 0.358
F 0.905 0.225 0.950
F 0.386 0.362 0.513
F 0.751 0.470 0.710
F 0.919 0.126 0.159
F 0.679 0.765 0.326
F 0.582 0.493 0.162
F 0.171 0.631 0.492
F 0.737 0.841 0.087
F 0.049 0.321 0.537
F 0.062 0.748 0.731
F 0.048 0.096 0.752
F 0.611 0.139 0.026
F 0.724 0.097 0.348
F 0.288 0.220 0.142
F 0.287 0.957 0.637
F 0.423 0.966 0.364
F 0.324 0.779 0.153
F 0.579 0.765 0.518
F 0.325 0.930 0.868
F 0.287 0.497 0.947
F 0.273 0.492 0.314
F 0.035 0.928 0.029
Sc has 5 to 7 F at 1.82–2.27 Å (uncounted ones from 2.29); Si has 4 F at 1.55–1.56 Å; As has 6 F at 1.67–1.84 Å.
Volume 14.17 Å³/atom. Energy +2.0 meV/atom.

S85, with 40 atoms in the cell that was calculated:
P1; a 5.401, b 9.882, c 11.969, α 105.2, β 100.1, γ 96.7
Sc 0.470 0.518 0.678
Sc 0.841 0.275 0.486
Sc 0.378 0.129 0.656
Si 0.623 0.609 0.161
Si 0.320 0.177 0.206
As 0.988 0.233 0.873
As 0.086 0.742 0.869
As 0.452 0.772 0.497
F 0.126 0.438 0.580
F 0.967 0.320 0.766
F 0.523 0.142 0.131
F 0.336 0.871 0.943
F 0.625 0.599 0.029
F 0.696 0.118 0.780
F 0.458 0.340 0.727
F 0.106 0.659 0.975
F 0.064 0.791 0.743
F 0.833 0.591 0.781
F 0.727 0.482 0.193
F 0.813 0.336 0.949
F 0.998 0.120 0.955
F 0.274 0.331 0.946
F 0.345 0.607 0.179
F 0.219 0.311 0.188
F 0.856 0.830 0.913
F 0.793 0.751 0.241
F 0.497 0.700 0.623
F 0.304 0.626 0.809
F 0.327 0.911 0.595
F 0.400 0.855 0.390
F 0.113 0.044 0.179
F 0.956 0.250 0.348
F 0.463 0.212 0.341
F 0.598 0.148 0.546
F 0.150 0.114 0.777
F 0.742 0.874 0.560
F 0.575 0.638 0.420
F 0.154 0.678 0.459
F 0.083 0.153 0.547
F 0.628 0.424 0.549
Sc has 5 or 6 F at 1.83–2.10 Å; Si has 4 F at 1.54–1.59 Å; As has 6 F at 1.67–1.84 Å.
Volume 14.94 Å³/atom. Energy +5.4 meV/atom.
By those neighbours, the Sc polyhedra share corners with one another and form chains; no two Si share an anion; no two As share an anion. All the bonds between cations and anions together form isolated groups and sheets.

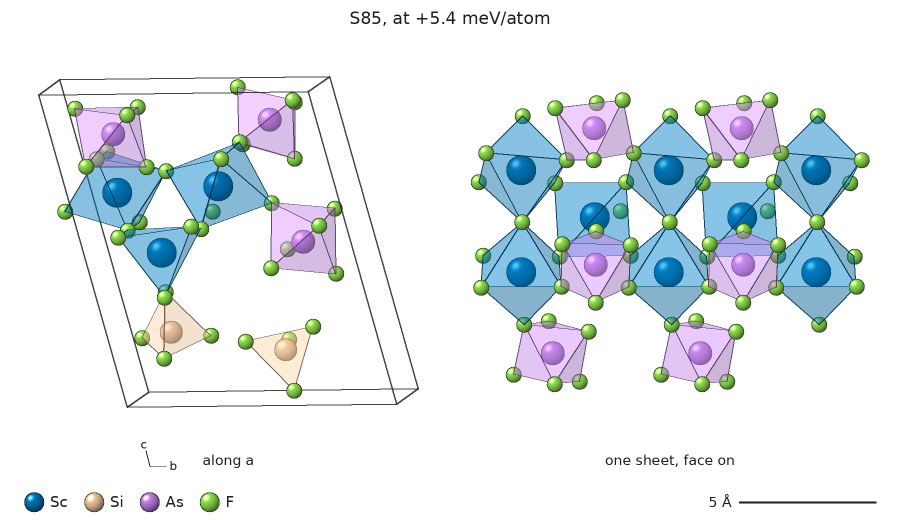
S85, at +5.4 meV/atom, seen along a (left) and as one sheet, face on (right), with its conventional cell outlined. Polyhedra are drawn round Sc, Si and As.

S95, with 40 atoms in the cell that was calculated:
P1; a 5.376, b 9.867, c 12.182, α 68.6, β 79.2, γ 82.8
Sc 0.239 0.512 0.331
Sc 0.720 0.247 0.524
Sc 0.324 0.123 0.347
Si 0.369 0.630 0.831
Si 0.227 0.184 0.796
As 0.887 0.240 0.124
As 0.774 0.745 0.128
As 0.072 0.764 0.505
F 0.497 0.425 0.436
F 0.835 0.331 0.223
F 0.150 0.026 0.833
F 0.503 0.629 0.196
F 0.386 0.622 0.959
F 0.123 0.127 0.214
F 0.310 0.341 0.278
F 0.846 0.650 0.035
F 0.687 0.805 0.244
F 0.043 0.833 0.080
F 0.089 0.621 0.819
F 0.647 0.334 0.054
F 0.939 0.121 0.052
F 0.116 0.348 0.035
F 0.531 0.501 0.803
F 0.006 0.297 0.806
F 0.589 0.873 0.042
F 0.470 0.777 0.741
F 0.163 0.691 0.384
F 0.949 0.595 0.231
F 0.301 0.901 0.413
F 0.014 0.849 0.605
F 0.433 0.189 0.867
F 0.835 0.167 0.668
F 0.351 0.235 0.659
F 0.994 0.143 0.441
F 0.660 0.115 0.233
F 0.858 0.875 0.422
F 0.872 0.631 0.576
F 0.324 0.661 0.563
F 0.502 0.134 0.470
F 0.977 0.404 0.458
Sc has 5 or 6 F at 1.83–2.09 Å; Si has 4 F at 1.54–1.60 Å; As has 6 F at 1.68–1.84 Å.
Volume 14.75 Å³/atom. Energy +5.7 meV/atom.
By those neighbours, the Sc polyhedra share corners with one another and form chains; no two Si share an anion; no two As share an anion. All the bonds between cations and anions together form isolated groups and sheets.

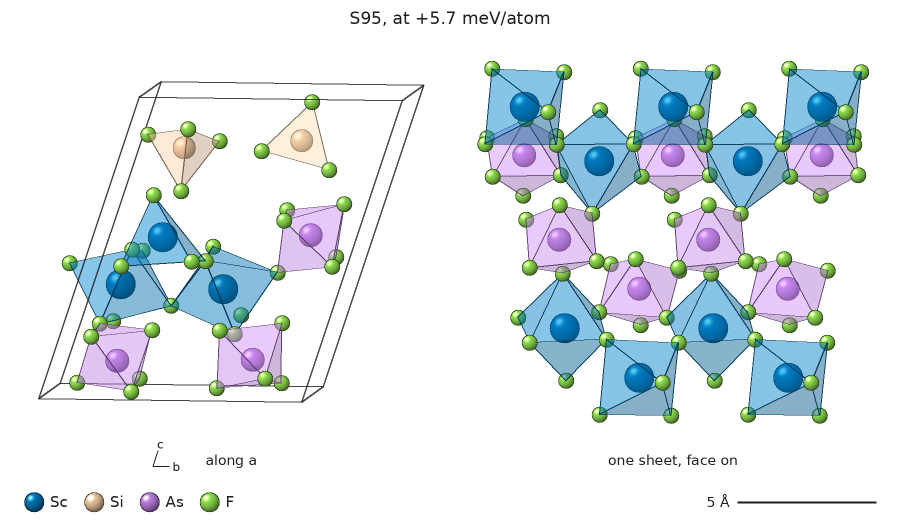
S95, at +5.7 meV/atom, seen along a (left) and as one sheet, face on (right), with its conventional cell outlined. Polyhedra are drawn round Sc, Si and As.

S106, with 40 atoms in the cell that was calculated:
P1; a 4.932, b 9.839, c 12.487, α 73.6, β 87.6, γ 88.1
Sc 0.675 0.629 0.113
Sc 0.494 0.288 0.868
Sc 0.085 0.450 0.996
Si 0.161 0.160 0.342
Si 0.672 0.819 0.646
As 0.169 0.935 0.010
As 0.513 0.636 0.362
As 0.917 0.270 0.666
F 0.335 0.260 0.246
F 0.864 0.632 0.965
F 0.688 0.599 0.479
F 0.613 0.807 0.319
F 0.177 0.279 0.763
F 0.068 0.900 0.894
F 0.964 0.796 0.093
F 0.376 0.535 0.062
F 0.353 0.066 0.429
F 0.911 0.054 0.008
F 0.839 0.902 0.542
F 0.292 0.960 0.126
F 0.215 0.679 0.414
F 0.805 0.598 0.278
F 0.986 0.068 0.290
F 0.314 0.478 0.853
F 0.733 0.400 0.717
F 0.651 0.257 0.591
F 0.803 0.349 0.936
F 0.839 0.687 0.713
F 0.871 0.441 0.140
F 0.401 0.770 0.612
F 0.080 0.394 0.569
F 0.087 0.129 0.645
F 0.753 0.159 0.789
F 0.971 0.252 0.397
F 0.382 0.066 0.927
F 0.608 0.916 0.724
F 0.369 0.668 0.223
F 0.300 0.268 0.015
F 0.442 0.812 0.013
F 0.431 0.465 0.382
Sc has 6 or 7 F at 1.97–2.21 Å; Si has 4 F at 1.55–1.56 Å; As has 6 F at 1.66–1.84 Å.
Volume 14.52 Å³/atom. Energy +6.3 meV/atom.
By those neighbours, the Sc polyhedra share corners and edges with one another and form chains; no two Si share an anion; no two As share an anion. All the bonds between cations and anions together form isolated groups and sheets.

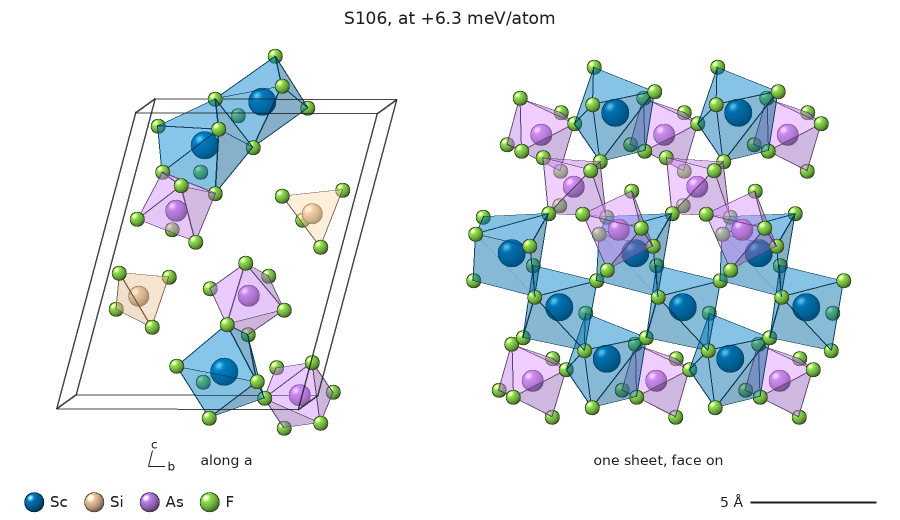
S106, at +6.3 meV/atom, seen along a (left) and as one sheet, face on (right), with its conventional cell outlined. Polyhedra are drawn round Sc, Si and As.

The lowest state's formation energy from the elements is -3.083 eV per atom. It lies at +16.1 meV/atom against the lowest mixture of the competing phases that were tried. At 0 K in this potential, Sc3Si2As3F32 is unstable against decomposition into AsF5, SiF4 and ScF3. In this potential, at 100 K Sc3Si2As3F32 is unstable, and would split into AsF5, ScF3 and SiF4; at 200, 300, 450, 600, 750 and 900 K it is unstable, and would split into ScF3, AsF5 gas and SiF4 gas.
